# The vibrations of Y2Si3Se3F30

The nominal charges in Y2Si3Se3F30 are Y +3, Si +4, Se +4 and F -1. These are the harmonic vibrations of its low states, in a learned interatomic potential.

## S1, at 0.0 meV/atom

Harmonic phonons, in a supercell of 76 atoms: the mean frequency is 10.37 THz and the highest 31.27 THz.
This small supercell only interpolates most wave vectors, so imaginary modes in it are weak evidence of instability. They came out at q = (0, 0.5, 0.5), 3.45i THz (its cell is too large to follow); q = (0, 0.5, 0), 3.43i THz (its cell is too large to follow); q = (0.5, 0, 0.5), 2.55i THz (its cell is too large to follow); q = (0.5, 0, 0), 2.48i THz (its cell is too large to follow).
On the mesh, 3.1% of the modes came out below 0.3i THz. Imaginary modes count as real in what follows.
The zero-point energy is 65.0 meV/atom. The vibrational free energy is 26.9 meV/atom at 300 K and -208.4 at 900 K, with entropies of 2.88 and 5.80 k per atom.

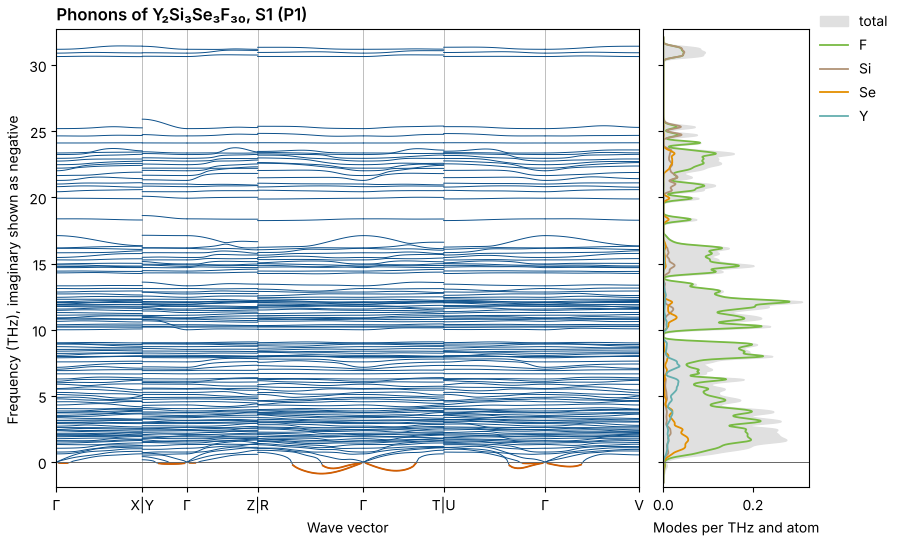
The phonon dispersion of S1, the lowest state, and its density of states by element, from finite displacements in a supercell of 1216 atoms in the learned potential, with no splitting of longitudinal and transverse optical modes at Γ. A branch dips to 0.87i THz, but only where it is interpolated: at the wave vectors that the supercell holds, none is imaginary. The search's smaller supercell had given 3.45i THz at q = (0, 0.5, 0.5), which this one doesn't bear out. The top tenth of the frequency range, which ends near 31.5 THz, is 50% Si and 50% F by kinetic energy, and the lowest 15% of the modes are 70% F and 20% Se.

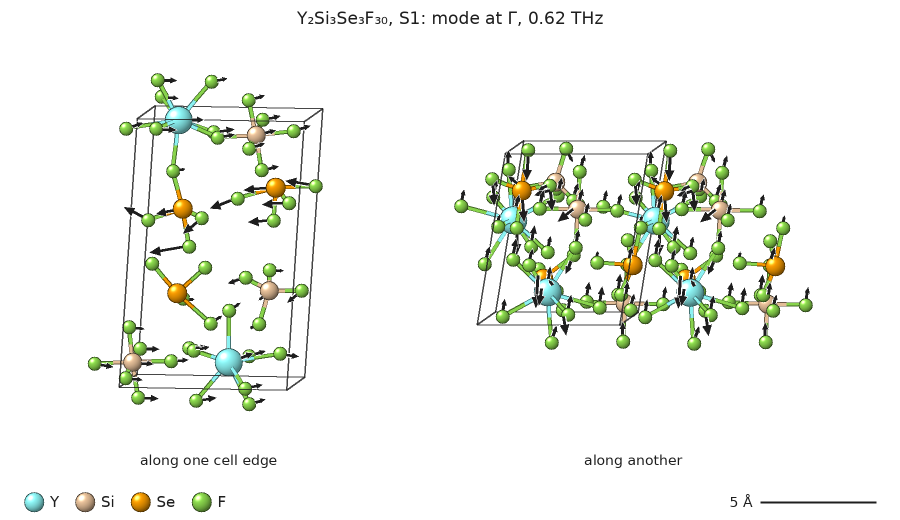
The lowest optical mode at Γ, in S1: 0.62 THz (21 cm⁻¹). By kinetic energy it is 56% F, 27% Se and 13% Y. The arrows give the atoms' displacements, much enlarged and seen along two edges of the cell. Those under 15% of the largest are left out.

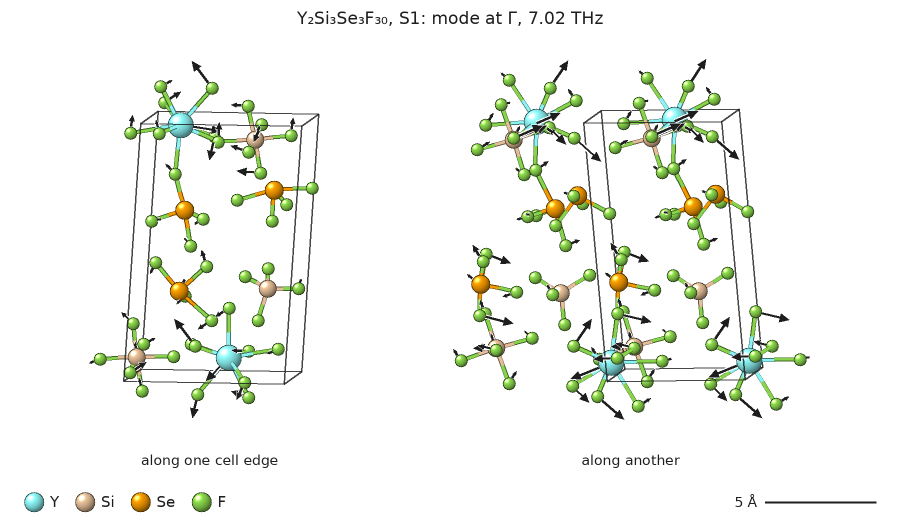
The mode at Γ in which Y carries most of the motion, in S1: 7.02 THz (234 cm⁻¹). By kinetic energy it is 51% Y and 46% F. The arrows give the atoms' displacements, much enlarged and seen along two edges of the cell. Those under 15% of the largest are left out.

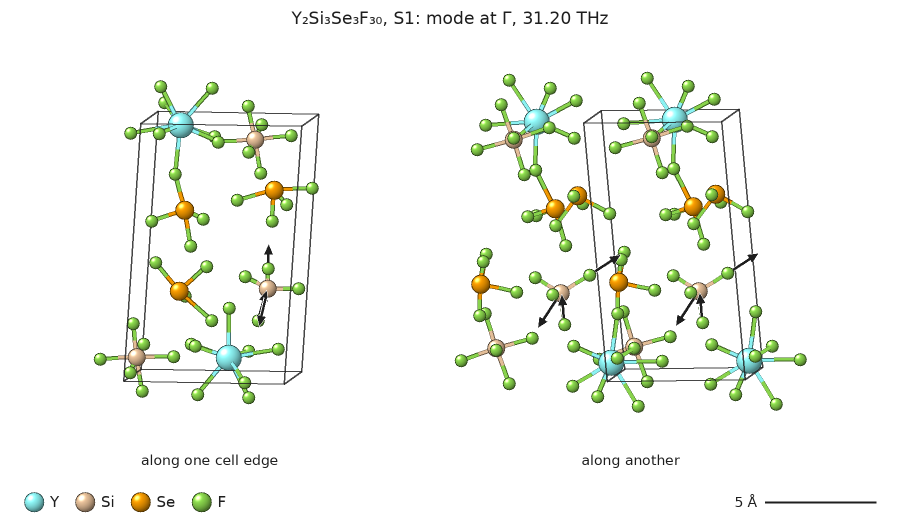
The highest mode at Γ, in S1: 31.20 THz (1041 cm⁻¹). By kinetic energy it is 50% Si and 49% F. The arrows give the atoms' displacements, much enlarged and seen along two edges of the cell. Those under 15% of the largest are left out.

## S10, at +1.7 meV/atom

Harmonic phonons, in a supercell of 76 atoms: the mean frequency is 10.41 THz and the highest 31.72 THz.
This small supercell only interpolates most wave vectors, so imaginary modes in it are weak evidence of instability. They came out at q = (0.5, 0, 0), 3.03i THz (its cell is too large to follow); q = (0.5, 0, 0.5), 3.02i THz (its cell is too large to follow); q = (0, 0.5, 0.5), 2.87i THz (its cell is too large to follow); q = (0, 0.5, 0), 2.82i THz (its cell is too large to follow).
On the mesh, 2.8% of the modes came out below 0.3i THz. Imaginary modes count as real in what follows.
The zero-point energy is 65.1 meV/atom. The vibrational free energy is 27.6 meV/atom at 300 K and -206.4 at 900 K, with entropies of 2.85 and 5.78 k per atom.

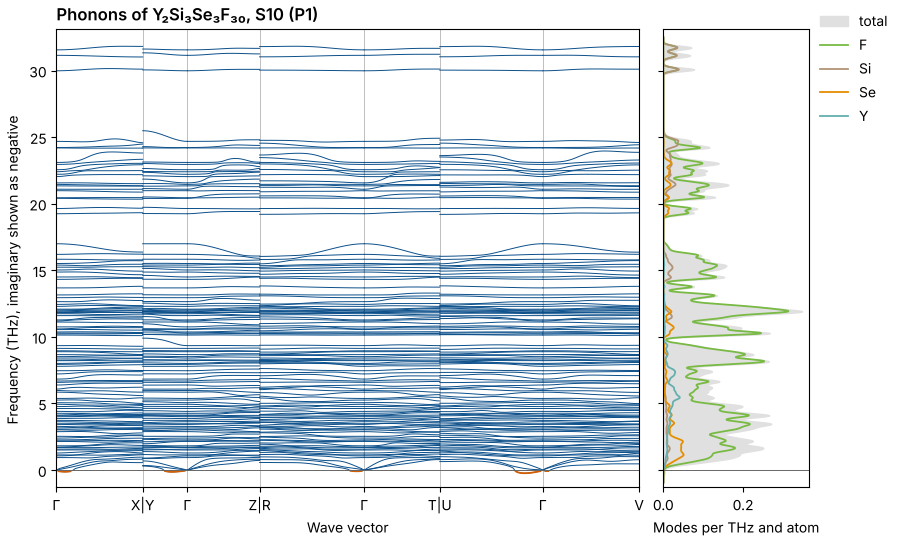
The phonon dispersion of S10, at +1.7 meV/atom, and its density of states by element, from finite displacements in a supercell of 1216 atoms in the learned potential, with no splitting of longitudinal and transverse optical modes at Γ. A branch dips to 0.24i THz, but only where it is interpolated: at the wave vectors that the supercell holds, none is imaginary. The search's smaller supercell had given 3.03i THz at q = (0.5, 0, 0), which this one doesn't bear out. The top tenth of the frequency range, which ends near 31.9 THz, is 50% Si and 50% F by kinetic energy, and the lowest 15% of the modes are 69% F and 20% Se.

## S26, at +2.5 meV/atom

Harmonic phonons, in a supercell of 76 atoms: the mean frequency is 10.35 THz and the highest 31.78 THz.
This small supercell only interpolates most wave vectors, so imaginary modes in it are weak evidence of instability. They came out at q = (0, 0.5, 0.5), 3.16i THz (its cell is too large to follow); q = (0, 0.5, 0), 3.15i THz (its cell is too large to follow); q = (0.5, 0, 0.5), 2.56i THz (its cell is too large to follow); q = (0.5, 0, 0), 2.56i THz (its cell is too large to follow).
On the mesh, 2.9% of the modes came out below 0.3i THz. Imaginary modes count as real in what follows.
The zero-point energy is 64.7 meV/atom. The vibrational free energy is 25.6 meV/atom at 300 K and -212.2 at 900 K, with entropies of 2.92 and 5.85 k per atom.

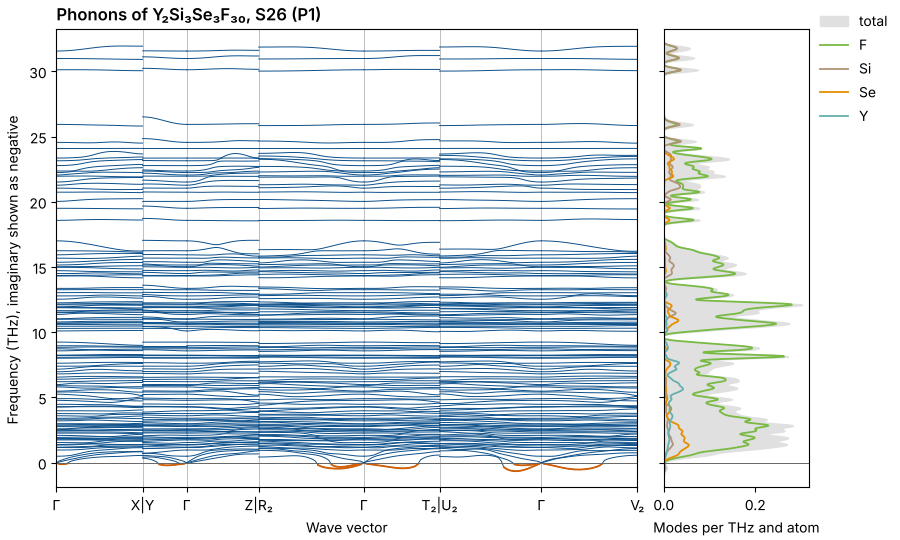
The phonon dispersion of S26, at +2.5 meV/atom, and its density of states by element, from finite displacements in a supercell of 1216 atoms in the learned potential, with no splitting of longitudinal and transverse optical modes at Γ. A branch dips to 0.65i THz, but only where it is interpolated: at the wave vectors that the supercell holds, none is imaginary. The search's smaller supercell had given 3.16i THz at q = (0, 0.5, 0.5), which this one doesn't bear out. The top tenth of the frequency range, which ends near 32.0 THz, is 50% Si and 50% F by kinetic energy, and the lowest 15% of the modes are 70% F and 20% Se.
